# The electronic structure of AlAg10B5Se6S8, state by state (part 2 of 2)

The nominal charges in AlAg10B5Se6S8 are Al +3, Ag +1, B +3, Se -2 and S -2. A search with a learned interatomic potential found its low states, of which a few were chosen to stand for the rest. The states were relaxed in DFT (VASP 6.6.1, r²SCAN+rVV10, PAW, a cutoff of 600 eV, no spin-orbit coupling and no U), keeping their symmetry. They were picked by the potential's energies, as the lowest states of the close polymorphs and of some unlike ones, with samples of the orderings, so some low states are left out. The relaxations used a coarser k-mesh than the final energies and bands. A structure is given by its space group, its conventional cell in Å and degrees, and one atom of each site, with its Wyckoff position and fractional coordinates. Wave vectors and meshes refer to the primitive cell that was calculated, which isn't always the one printed. An atom's neighbours are those within 1.2 times the distance of its nearest, with each distance scaled by the two atoms' covalent radii, and any within the sum of those radii.

F3-219, an ordering of polymorph F3, has 60 atoms in the cell that was calculated.
Relaxed:
P1; a 9.775, b 10.988, c 12.006, α 69.9, β 81.5, γ 77.0
Al 0.909 0.537 0.316
Al 0.411 0.529 0.826
Ag 0.693 0.332 0.207
Ag 0.664 0.613 0.041
Ag 0.476 0.827 0.845
Ag 0.805 0.097 0.392
Ag 0.567 0.819 0.559
Ag 0.600 0.456 0.516
Ag 0.971 0.158 0.536
Ag 0.821 0.497 0.634
Ag 0.685 0.990 0.104
Ag 0.568 0.779 0.306
Ag 0.186 0.318 0.699
Ag 0.179 0.609 0.551
Ag 0.992 0.827 0.352
Ag 0.292 0.079 0.891
Ag 0.989 0.843 0.072
Ag 0.094 0.474 0.005
Ag 0.418 0.160 0.037
Ag 0.301 0.501 0.153
Ag 0.267 0.861 0.597
Ag 0.060 0.772 0.817
B 0.964 0.144 0.086
B 0.737 0.345 0.938
B 0.237 0.999 0.232
B 0.411 0.785 0.166
B 0.893 0.143 0.840
B 0.471 0.134 0.588
B 0.251 0.342 0.440
B 0.731 0.000 0.727
B 0.911 0.782 0.667
B 0.400 0.132 0.350
Se 0.794 0.354 0.387
Se 0.792 0.687 0.423
Se 0.508 0.909 0.027
Se 0.912 0.627 0.106
Se 0.118 0.168 0.174
Se 0.280 0.359 0.874
Se 0.324 0.027 0.691
Se 0.286 0.677 0.931
Se 0.009 0.909 0.535
Se 0.148 0.524 0.373
Se 0.432 0.621 0.613
Se 0.462 0.265 0.190
S 0.371 0.969 0.334
S 0.852 0.034 0.204
S 0.222 0.850 0.202
S 0.633 0.510 0.888
S 0.489 0.616 0.223
S 0.953 0.266 0.694
S 0.216 0.208 0.404
S 0.878 0.329 0.028
S 0.547 0.071 0.458
S 0.871 0.979 0.820
S 0.723 0.840 0.711
S 0.986 0.611 0.720
S 0.707 0.212 0.896
S 0.609 0.149 0.678
S 0.390 0.323 0.531
S 0.032 0.074 0.958
Al has 4 Se/S at 2.34–2.49 Å; Ag has 2 to 4 Se/S at 2.38–3.22 Å (uncounted ones from 2.98); B has 3 or 4 Se/S at 1.77–2.08 Å.
By those neighbours, no two Al share an anion; the Ag polyhedra share corners and edges with one another and form a three-dimensional network; the B polyhedra share corners with one another and form chains. All the bonds between cations and anions together form a three-dimensional network.
Volume 19.61 Å³/atom. Energy +9.7 meV/atom above DFT's lowest, where the learned potential had +9.4 above its own lowest of these.
On the final k-mesh, 3×3×2, the largest force is 0.045 eV/Å.
The gap is 1.28 eV, and the smallest direct one 1.31 eV.
The valence top lies at k = (0.000, 0.000, 0.500) in the calculated cell's axes, and is, by the weights at the k-mesh's own edge, 50% Se p, 38% Ag d and 7% S p. Its inverse masses along x, y and z are 0.47, 0.61 and 0.21 per electron mass.
The conduction bottom lies at k = (0.000, 0.000, 0.000) in the calculated cell's axes, and is, by the weights at the k-mesh's own edge, 28% Ag s, 26% Se s, 15% Ag d, 11% S s and 6% S p. Its inverse masses along x, y and z are 3.31, 4.25 and 2.37 per electron mass.
The relaxation and the bands in r²SCAN+rVV10 took 23361 s on 16 CPU cores (Intel(R) Xeon(R) Processor), not counting earlier runs of it.
In our DFT code, on that code's own k-mesh, r²SCAN without rVV10 gives a gap of 1.29 eV and the hybrid with 13.8% exact exchange 2.10 eV. That share is 1/ε∞, with ε∞ = 7.26 from r²SCAN's linear response for F1-1, since this one's own ε∞ wasn't calculated. Adding the shift gives 2.09 eV.

F3-410, an ordering of polymorph F3, has 60 atoms in the cell that was calculated.
Relaxed:
P1; a 9.832, b 10.986, c 12.021, α 69.6, β 81.4, γ 77.0
Al 0.901 0.526 0.322
Al 0.399 0.526 0.822
Ag 0.689 0.333 0.209
Ag 0.685 0.609 0.040
Ag 0.500 0.807 0.868
Ag 0.809 0.096 0.385
Ag 0.494 0.825 0.575
Ag 0.609 0.461 0.512
Ag 0.945 0.169 0.530
Ag 0.801 0.509 0.651
Ag 0.697 0.963 0.106
Ag 0.561 0.776 0.313
Ag 0.198 0.331 0.708
Ag 0.169 0.613 0.545
Ag 0.995 0.812 0.345
Ag 0.288 0.097 0.901
Ag 0.007 0.829 0.070
Ag 0.105 0.453 0.014
Ag 0.455 0.167 0.024
Ag 0.287 0.509 0.152
Ag 0.194 0.971 0.604
Ag 0.067 0.776 0.808
B 0.967 0.134 0.092
B 0.746 0.337 0.941
B 0.231 0.004 0.220
B 0.416 0.797 0.154
B 0.898 0.134 0.845
B 0.479 0.138 0.592
B 0.249 0.334 0.444
B 0.737 0.002 0.726
B 0.911 0.785 0.665
B 0.394 0.136 0.339
Se 0.788 0.679 0.424
Se 0.642 0.517 0.870
Se 0.928 0.613 0.109
Se 0.493 0.610 0.220
Se 0.963 0.273 0.690
Se 0.550 0.058 0.458
Se 0.355 0.020 0.716
Se 0.288 0.678 0.925
Se 0.007 0.908 0.523
Se 0.140 0.513 0.378
Se 0.418 0.610 0.609
Se 0.455 0.276 0.186
S 0.369 0.977 0.316
S 0.788 0.355 0.381
S 0.853 0.023 0.204
S 0.505 0.914 0.030
S 0.227 0.851 0.192
S 0.214 0.202 0.404
S 0.112 0.156 0.173
S 0.881 0.320 0.033
S 0.874 0.975 0.822
S 0.288 0.354 0.884
S 0.725 0.847 0.705
S 0.988 0.615 0.723
S 0.713 0.204 0.901
S 0.624 0.157 0.671
S 0.389 0.321 0.531
S 0.037 0.067 0.962
Al has 4 Se/S at 2.24–2.51 Å; Ag has 2 to 5 Se/S at 2.40–3.18 Å (uncounted ones from 2.85); B has 3 or 4 Se/S at 1.77–2.09 Å; Ag–Ag contacts of 2.75 Å.
By those neighbours, no two Al share an anion; the Ag polyhedra share corners and edges with one another and form a three-dimensional network; the B polyhedra share corners with one another and form chains. All the bonds between cations and anions together form a three-dimensional network.
Volume 19.70 Å³/atom. Energy +13.7 meV/atom above DFT's lowest, where the learned potential had +14.4 above its own lowest of these.
On the final k-mesh, 3×3×2, the largest force is 0.050 eV/Å.
The gap is 1.40 eV, and the smallest direct one 1.43 eV.
The valence top lies at k = (-0.333, 0.333, 0.500) in the calculated cell's axes, and is, by the weights at the k-mesh's own edge, 43% Se p, 41% Ag d and 10% S p. Its inverse masses along x, y and z are 0.89, 0.30 and 0.03 per electron mass.
The conduction bottom lies at k = (0.000, 0.000, 0.000) in the calculated cell's axes, and is, by the weights at the k-mesh's own edge, 29% Ag s, 24% Se s, 16% Ag d, 13% S s and 7% Se p. Its inverse masses along x, y and z are 3.10, 3.95 and 2.16 per electron mass.
The relaxation and the bands in r²SCAN+rVV10 took 13853 s on 16 CPU cores (AMD EPYC), not counting earlier runs of it.
In our DFT code, on that code's own k-mesh, r²SCAN without rVV10 gives a gap of 1.43 eV and the hybrid with 13.8% exact exchange 2.26 eV. That share is 1/ε∞, with ε∞ = 7.26 from r²SCAN's linear response for F1-1, since this one's own ε∞ wasn't calculated. Adding the shift gives 2.22 eV.

F3-51, an ordering of polymorph F3, has 60 atoms in the cell that was calculated.
Its relaxation, from the learned potential's structure, with the volume in Å³/atom, the pressure in GPa, the largest force in eV/Å and the energy in meV/atom above the last step's:
19.395 +3.07 7.463 +193.39
19.753 +2.31 7.432 +193.68
19.334 +2.83 6.419 +146.86
19.368 +2.53 5.425 +107.51
19.404 +2.22 4.702 +84.05
19.592 +1.66 3.928 +60.72
19.581 +1.50 3.376 +47.47
19.704 +1.17 2.859 +36.94
19.670 +1.14 2.370 +26.88
19.786 +0.82 1.980 +20.44
19.784 +0.66 1.202 +12.66
19.874 +0.41 1.022 +8.64
19.742 +0.63 0.610 +7.42
19.777 +0.51 0.628 +6.06
19.908 +0.12 0.246 +5.08
19.862 +0.01 0.584 +4.39
19.821 +0.23 0.497 +4.90
19.837 +0.08 0.581 +3.98
19.837 +0.09 0.580 +3.98
19.469 +0.91 0.583 +4.33
19.734 +0.16 0.302 +2.81
19.657 +0.19 0.135 +2.28
19.571 +0.23 0.217 +1.98
19.532 +0.23 0.216 +1.62
19.496 +0.23 0.319 +1.42
19.570 -0.01 0.391 +1.09
19.583 -0.04 0.322 +0.74
19.608 -0.07 0.147 +0.41
19.591 -0.06 0.100 +0.34
19.555 +0.05 0.068 +0.19
19.564 +0.06 0.119 +0.19
19.564 +0.04 0.128 +0.19
19.912 -0.73 0.136 +1.05
19.552 +0.05 0.039 0.00
Relaxed:
P1; a 9.740, b 11.009, c 11.980, α 69.9, β 82.1, γ 77.0
Al 0.906 0.535 0.317
Al 0.412 0.531 0.823
Ag 0.695 0.327 0.206
Ag 0.674 0.611 0.032
Ag 0.479 0.830 0.854
Ag 0.803 0.095 0.405
Ag 0.558 0.822 0.560
Ag 0.599 0.464 0.510
Ag 0.992 0.144 0.537
Ag 0.793 0.511 0.654
Ag 0.697 0.957 0.098
Ag 0.562 0.783 0.310
Ag 0.189 0.324 0.700
Ag 0.175 0.609 0.551
Ag 0.993 0.820 0.367
Ag 0.293 0.085 0.889
Ag 0.006 0.836 0.081
Ag 0.096 0.471 0.007
Ag 0.443 0.156 0.031
Ag 0.296 0.503 0.151
Ag 0.253 0.871 0.589
Ag 0.060 0.772 0.820
B 0.972 0.143 0.086
B 0.741 0.343 0.938
B 0.230 0.004 0.226
B 0.413 0.796 0.158
B 0.892 0.137 0.846
B 0.468 0.135 0.588
B 0.248 0.346 0.438
B 0.729 0.999 0.729
B 0.912 0.788 0.662
B 0.396 0.136 0.346
Se 0.796 0.350 0.387
Se 0.846 0.026 0.210
Se 0.789 0.682 0.427
Se 0.918 0.627 0.105
Se 0.497 0.612 0.221
Se 0.948 0.274 0.688
Se 0.285 0.356 0.878
Se 0.325 0.024 0.692
Se 0.292 0.677 0.928
Se 0.147 0.527 0.371
Se 0.426 0.625 0.610
Se 0.459 0.268 0.187
S 0.364 0.976 0.330
S 0.496 0.912 0.029
S 0.223 0.850 0.202
S 0.642 0.510 0.876
S 0.211 0.217 0.395
S 0.117 0.159 0.170
S 0.883 0.327 0.028
S 0.542 0.073 0.457
S 0.869 0.975 0.825
S 0.999 0.907 0.540
S 0.723 0.843 0.709
S 0.987 0.618 0.719
S 0.707 0.207 0.903
S 0.608 0.149 0.679
S 0.388 0.323 0.531
S 0.037 0.072 0.959
Al has 4 Se/S at 2.36–2.49 Å; Ag has 2 to 4 Se/S at 2.43–3.11 Å (uncounted ones from 2.95); B has 3 or 4 Se/S at 1.77–2.07 Å.
By those neighbours, no two Al share an anion; the Ag polyhedra share corners and edges with one another and form a three-dimensional network; the B polyhedra share corners with one another and form chains. All the bonds between cations and anions together form a three-dimensional network.

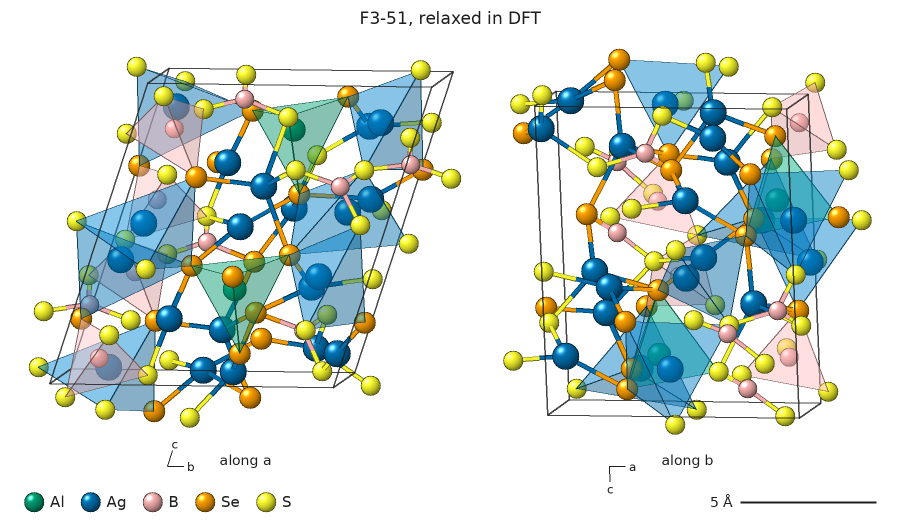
F3-51, relaxed in DFT, seen along a (left) and along b (right), with its conventional cell outlined. Polyhedra are drawn round Al, Ag and B where four to nine neighbours enclose it.

Volume 19.55 Å³/atom. Energy +6.1 meV/atom above DFT's lowest, where the learned potential had +5.7 above its own lowest of these.
On the final k-mesh, 3×3×2, the largest force is 0.053 eV/Å.
The gap is 1.30 eV, and direct.
The valence top lies at k = (0.000, 0.000, 0.000) in the calculated cell's axes, and is, by the weights at the k-mesh's own edge, 47% Se p, 42% Ag d and 6% S p. Its inverse masses along x, y and z are 0.59, 0.56 and 0.03 per electron mass.
The conduction bottom lies at k = (0.000, 0.000, 0.000) in the calculated cell's axes, and is, by the weights at the k-mesh's own edge, 29% Ag s, 24% Se s, 15% Ag d, 13% S s and 7% Se p. Its inverse masses along x, y and z are 3.20, 4.35 and 2.25 per electron mass.
The relaxation and the bands in r²SCAN+rVV10 took 6629 s on 16 CPU cores (AMD EPYC), not counting earlier runs of it.
In our DFT code, on that code's own k-mesh, r²SCAN without rVV10 gives a gap of 1.31 eV and the hybrid with 13.8% exact exchange 2.12 eV. That share is 1/ε∞, with ε∞ = 7.26 from r²SCAN's linear response for F1-1, since this one's own ε∞ wasn't calculated. Adding the shift gives 2.11 eV.
The density of states per eV and atom, smeared by 0.1 eV, against the energy in eV from the valence top. An orbital's share counts only what lies in the atoms' spheres. Energies with no states are left out. Columns: total, S p, Se p, Ag d.
-8.0: 0.07 0.01 0.00 0.00
-7.8: 0.24 0.03 0.01 0.01
-7.6: 0.03 0.00 0.00 0.00
-7.4: 0.06 0.01 0.00 0.00
-7.2: 0.11 0.01 0.00 0.00
-7.0: 0.12 0.02 0.00 0.01
-6.8: 0.18 0.02 0.01 0.01
-6.6: 0.29 0.04 0.01 0.02
-6.4: 0.32 0.04 0.01 0.02
-6.2: 0.35 0.04 0.02 0.03
-6.0: 0.41 0.05 0.03 0.06
-5.8: 0.48 0.05 0.03 0.08
-5.6: 0.42 0.04 0.03 0.07
-5.4: 0.41 0.04 0.03 0.08
-5.2: 0.60 0.05 0.06 0.15
-5.0: 0.78 0.05 0.08 0.25
-4.8: 0.98 0.06 0.10 0.38
-4.6: 1.16 0.06 0.11 0.51
-4.4: 1.36 0.06 0.11 0.68
-4.2: 1.46 0.05 0.09 0.82
-4.0: 1.63 0.05 0.08 1.02
-3.8: 1.72 0.05 0.07 1.12
-3.6: 1.73 0.04 0.05 1.20
-3.4: 1.94 0.04 0.04 1.43
-3.2: 2.02 0.03 0.04 1.52
-3.0: 1.78 0.04 0.04 1.31
-2.8: 1.20 0.05 0.05 0.76
-2.6: 0.92 0.05 0.05 0.49
-2.4: 0.76 0.05 0.06 0.35
-2.2: 0.71 0.05 0.07 0.28
-2.0: 0.61 0.04 0.07 0.22
-1.8: 0.57 0.05 0.08 0.18
-1.6: 0.64 0.06 0.09 0.18
-1.4: 0.63 0.06 0.10 0.17
-1.2: 0.63 0.06 0.10 0.16
-1.0: 0.61 0.06 0.11 0.16
-0.8: 0.50 0.04 0.10 0.13
-0.6: 0.40 0.03 0.09 0.10
-0.4: 0.45 0.03 0.11 0.11
-0.2: 0.47 0.03 0.13 0.12
0.0: 0.25 0.01 0.07 0.06
0.2: 0.01 0.00 0.00 0.00
1.6: 0.03 0.00 0.00 0.00
1.8: 0.24 0.01 0.01 0.02
2.0: 0.24 0.01 0.01 0.01
2.2: 0.19 0.01 0.01 0.01
2.4: 0.28 0.01 0.01 0.01
2.6: 0.27 0.01 0.01 0.01
2.8: 0.33 0.01 0.02 0.02
3.0: 0.39 0.01 0.02 0.02
3.2: 0.39 0.01 0.03 0.02
3.4: 0.37 0.01 0.03 0.02
3.6: 0.38 0.01 0.02 0.02
3.8: 0.43 0.01 0.03 0.02
4.0: 0.37 0.01 0.02 0.01
4.2: 0.44 0.02 0.03 0.02
4.4: 0.45 0.02 0.03 0.02
4.6: 0.44 0.02 0.02 0.01
4.8: 0.47 0.02 0.03 0.01
5.0: 0.50 0.02 0.03 0.01
5.2: 0.46 0.02 0.03 0.01
5.4: 0.47 0.02 0.03 0.01
5.6: 0.50 0.02 0.03 0.01
5.8: 0.48 0.02 0.03 0.01
6.0: 0.52 0.02 0.03 0.01
6.2: 0.52 0.02 0.03 0.01
6.4: 0.53 0.02 0.03 0.01
6.6: 0.48 0.02 0.03 0.01

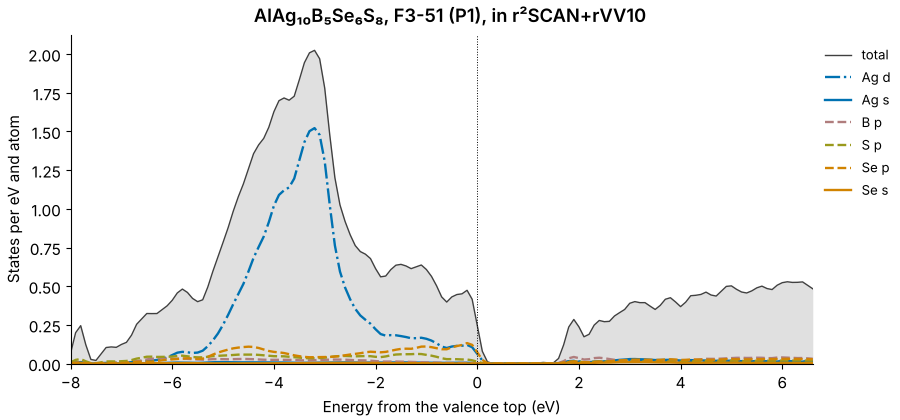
Density of states of F3-51, smeared by 0.1 eV. The gap on the k-mesh is 1.30 eV. The valence top has most weight on Se p, and the conduction bottom on Ag s. No bands along a path were calculated for this cell of 60 atoms.

S124, an ordered state, has 30 atoms in the cell that was calculated.
Its relaxation, from the learned potential's structure, with the volume in Å³/atom, the pressure in GPa, the largest force in eV/Å and the energy in meV/atom above the last step's:
19.493 +0.67 0.141 +1.53
19.885 -0.18 0.151 +1.89
19.620 +0.10 0.129 +0.26
19.649 -0.03 0.166 +0.42
19.679 -0.03 0.029 0.00
Relaxed:
P1; a 7.366, b 8.256, c 10.726, α 70.1, β 87.9, γ 74.6
Al 0.577 0.254 0.521
Ag 0.485 0.776 0.301
Ag 0.605 0.669 0.588
Ag 0.599 0.851 0.798
Ag 0.413 0.721 0.060
Ag 0.888 0.069 0.822
Ag 0.117 0.503 0.494
Ag 0.439 0.347 0.127
Ag 0.242 0.037 0.511
Ag 0.946 0.322 0.369
Ag 0.380 0.254 0.895
B 0.886 0.810 0.130
B 0.791 0.979 0.341
B 0.998 0.535 0.983
B 0.231 0.653 0.761
B 0.040 0.126 0.126
Se 0.404 0.481 0.330
Se 0.635 0.942 0.013
Se 0.353 0.165 0.678
Se 0.470 0.555 0.874
Se 0.820 0.342 0.603
Se 0.264 0.099 0.252
S 0.027 0.321 0.961
S 0.997 0.716 0.825
S 0.705 0.973 0.501
S 0.245 0.709 0.586
S 0.809 0.184 0.214
S 0.956 0.566 0.138
S 0.846 0.768 0.315
S 0.075 0.929 0.062
Al has 4 Se/S at 2.35–2.39 Å; Ag has 3 to 5 Se/S at 2.54–3.10 Å (uncounted ones from 3.13); B has 3 or 4 Se/S at 1.77–2.09 Å.
By those neighbours, no two Al share an anion; the Ag polyhedra share corners and edges with one another and form a three-dimensional network; the B polyhedra share corners with one another and form chains. All the bonds between cations and anions together form a three-dimensional network.

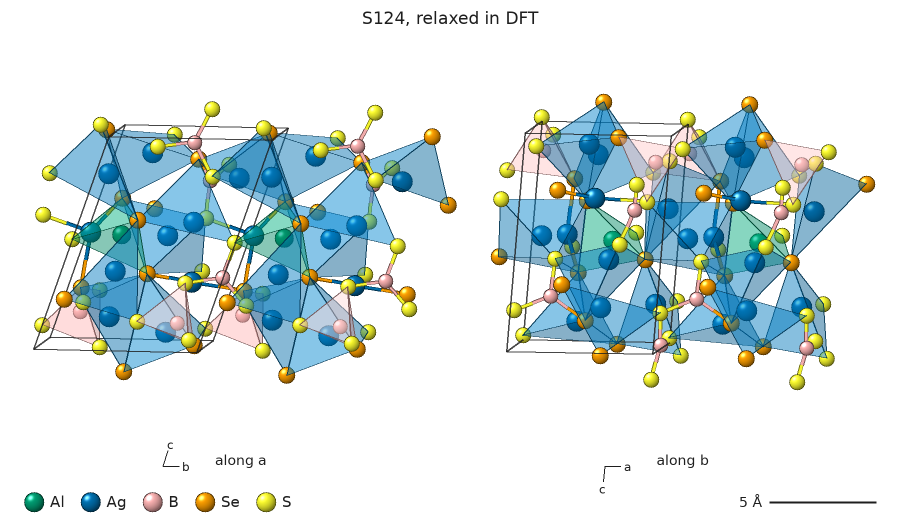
S124, relaxed in DFT, seen along a (left) and along b (right), with its conventional cell outlined. Polyhedra are drawn round Al, Ag and B where four to nine neighbours enclose it.

Volume 19.68 Å³/atom. Energy +5.5 meV/atom above DFT's lowest, where the learned potential had +4.7 above its own lowest of these.
On the final k-mesh, 4×3×3, the largest force is 0.048 eV/Å.
The gap is 1.20 eV, and the smallest direct one 1.27 eV.
The valence top lies at Y, and is, by the weights at the k-mesh's own edge, 45% Se p, 41% Ag d, 6% S p and 3% B p. Its inverse masses along x, y and z are 0.86, 0.57 and 0.71 per electron mass.
The conduction bottom lies at Γ, and is, by the weights at the k-mesh's own edge, 31% Ag s, 30% Se s, 12% Ag d, 10% S s and 6% Se p. Its inverse masses along x, y and z are 4.03, 3.29 and 4.51 per electron mass.
The relaxation and the bands in r²SCAN+rVV10 took 3923 s on 16 CPU cores (AMD EPYC).
In our DFT code, on that code's own k-mesh, r²SCAN without rVV10 gives a gap of 1.24 eV and the hybrid with 13.8% exact exchange 2.06 eV. That share is 1/ε∞, with ε∞ = 7.26 from r²SCAN's linear response for F1-1, since this one's own ε∞ wasn't calculated. Adding the shift gives 2.02 eV.
The bands nearest the valence top, in eV from it:
Γ: -1.00 -0.78 -0.73 -0.65 -0.57 -0.29 -0.09 -0.07 1.21 2.13 2.26 2.51 2.81 2.91 3.10 3.40
X: -1.14 -1.00 -0.89 -0.74 -0.70 -0.32 -0.23 0.00 1.78 2.12 2.51 2.57 2.65 2.91 3.28 3.33
Y: -0.94 -0.83 -0.68 -0.59 -0.58 -0.26 -0.16 0.00 1.83 2.11 2.19 2.40 2.80 2.88 2.99 3.23
Z: -1.06 -0.96 -0.84 -0.67 -0.53 -0.45 -0.16 -0.14 1.75 2.13 2.41 2.47 2.89 2.90 3.10 3.42
R_2: -1.12 -1.06 -0.96 -0.94 -0.66 -0.38 -0.26 -0.10 1.95 2.19 2.43 2.59 2.86 3.17 3.30 3.49
T_2: -0.99 -0.92 -0.82 -0.66 -0.55 -0.47 -0.31 -0.20 1.87 2.03 2.36 2.54 2.79 2.87 3.07 3.20
U_2: -1.16 -1.05 -0.86 -0.81 -0.64 -0.44 -0.41 -0.24 1.89 2.27 2.49 2.58 2.83 3.01 3.09 3.37
V_2: -1.06 -0.90 -0.77 -0.75 -0.66 -0.38 -0.30 -0.13 1.76 2.19 2.33 2.43 2.61 3.07 3.23 3.53
0.5 of the way from Γ to X: -1.00 -0.93 -0.80 -0.71 -0.65 -0.33 -0.22 -0.03 1.66 2.04 2.32 2.56 2.72 2.90 3.23 3.38
0.5 of the way from Y to Γ: -0.96 -0.83 -0.77 -0.58 -0.57 -0.29 -0.13 -0.04 1.54 2.01 2.27 2.55 2.71 2.92 3.11 3.34
0.5 of the way from Γ to Z: -1.02 -0.91 -0.80 -0.71 -0.58 -0.39 -0.17 -0.09 1.63 2.03 2.35 2.50 2.73 3.02 3.09 3.29
0.5 of the way from R_2 to Γ: -1.01 -0.96 -0.84 -0.73 -0.62 -0.48 -0.27 -0.11 1.81 2.03 2.37 2.54 2.84 3.09 3.28 3.42
0.5 of the way from Γ to T_2: -0.99 -0.81 -0.77 -0.68 -0.62 -0.39 -0.22 -0.16 1.63 1.99 2.34 2.58 2.77 2.95 3.08 3.22
0.5 of the way from U_2 to Γ: -1.02 -0.86 -0.77 -0.75 -0.62 -0.51 -0.36 -0.14 1.87 2.11 2.27 2.57 2.80 3.03 3.23 3.41
0.5 of the way from Γ to V_2: -0.95 -0.89 -0.75 -0.67 -0.56 -0.44 -0.24 -0.10 1.81 1.97 2.31 2.58 2.75 2.83 3.23 3.27
The density of states per eV and atom, smeared by 0.1 eV, against the energy in eV from the valence top. An orbital's share counts only what lies in the atoms' spheres. Energies with no states are left out. Columns: total, S p, Se p, Ag d.
-8.0: 0.05 0.01 0.00 0.00
-7.8: 0.26 0.03 0.01 0.01
-7.6: 0.03 0.00 0.00 0.00
-7.4: 0.04 0.01 0.00 0.00
-7.2: 0.10 0.01 0.00 0.00
-7.0: 0.23 0.03 0.01 0.01
-6.8: 0.26 0.03 0.01 0.01
-6.6: 0.30 0.04 0.01 0.01
-6.4: 0.29 0.04 0.01 0.02
-6.2: 0.17 0.02 0.01 0.01
-6.0: 0.30 0.03 0.03 0.03
-5.8: 0.39 0.04 0.04 0.05
-5.6: 0.50 0.05 0.05 0.07
-5.4: 0.65 0.06 0.06 0.12
-5.2: 0.60 0.05 0.06 0.14
-5.0: 0.76 0.06 0.07 0.23
-4.8: 0.98 0.05 0.10 0.38
-4.6: 1.24 0.06 0.12 0.57
-4.4: 1.47 0.06 0.11 0.77
-4.2: 1.53 0.06 0.09 0.88
-4.0: 1.47 0.06 0.07 0.89
-3.8: 1.51 0.05 0.05 0.97
-3.6: 1.65 0.04 0.04 1.14
-3.4: 2.04 0.04 0.04 1.50
-3.2: 2.18 0.03 0.03 1.67
-3.0: 1.82 0.04 0.03 1.34
-2.8: 1.19 0.05 0.04 0.75
-2.6: 0.87 0.05 0.05 0.47
-2.4: 0.70 0.04 0.05 0.33
-2.2: 0.66 0.05 0.07 0.27
-2.0: 0.62 0.05 0.07 0.22
-1.8: 0.64 0.05 0.08 0.21
-1.6: 0.65 0.06 0.09 0.19
-1.4: 0.63 0.06 0.10 0.18
-1.2: 0.61 0.05 0.11 0.17
-1.0: 0.58 0.05 0.12 0.16
-0.8: 0.56 0.04 0.12 0.15
-0.6: 0.48 0.03 0.11 0.12
-0.4: 0.38 0.02 0.10 0.10
-0.2: 0.45 0.02 0.13 0.12
0.0: 0.16 0.01 0.05 0.04
0.2: 0.01 0.00 0.00 0.00
1.2: 0.01 0.00 0.00 0.00
1.6: 0.05 0.00 0.00 0.00
1.8: 0.22 0.01 0.01 0.01
2.0: 0.21 0.01 0.01 0.01
2.2: 0.27 0.01 0.01 0.01
2.4: 0.32 0.01 0.02 0.01
2.6: 0.37 0.01 0.03 0.02
2.8: 0.29 0.01 0.02 0.01
3.0: 0.29 0.01 0.02 0.01
3.2: 0.39 0.01 0.03 0.02
3.4: 0.38 0.01 0.03 0.02
3.6: 0.42 0.01 0.03 0.02
3.8: 0.42 0.01 0.03 0.01
4.0: 0.36 0.01 0.02 0.01
4.2: 0.49 0.02 0.03 0.02
4.4: 0.40 0.01 0.02 0.01
4.6: 0.53 0.02 0.03 0.02
4.8: 0.46 0.02 0.03 0.01
5.0: 0.50 0.02 0.03 0.01
5.2: 0.45 0.02 0.03 0.01
5.4: 0.40 0.01 0.02 0.01
5.6: 0.52 0.02 0.03 0.02
5.8: 0.57 0.02 0.03 0.02
6.0: 0.51 0.02 0.03 0.01
6.2: 0.56 0.02 0.04 0.02
6.4: 0.48 0.02 0.03 0.01
6.6: 0.47 0.02 0.03 0.01
6.8: 0.54 0.02 0.03 0.02
7.0: 0.53 0.02 0.03 0.02

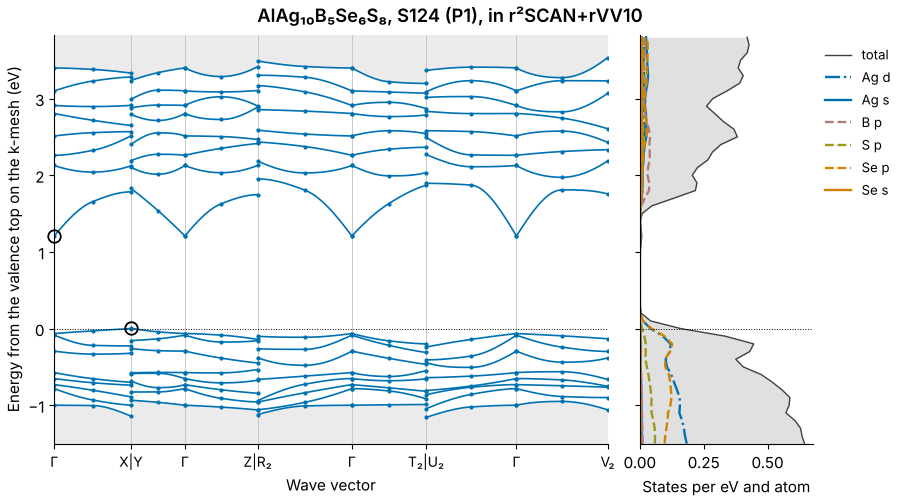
Bands and density of states of S124, in its cell of 30 atoms. The gap is 1.20 eV and indirect. The valence top lies at Y with most weight on Se p, and the conduction bottom at Γ with most on Ag s. Dots are calculated levels and lines join them in order of energy; only 16 bands round the valence top were kept, and any others lie in the grey areas. Rings mark the band edges.

S149, an ordered state, has 60 atoms in the cell that was calculated.
Its relaxation, from the learned potential's structure, with the volume in Å³/atom, the pressure in GPa, the largest force in eV/Å and the energy in meV/atom above the last step's:
19.348 +0.66 0.183 +2.86
19.738 -0.20 0.172 +3.03
19.503 +0.03 0.054 +1.58
19.543 -0.03 0.033 +1.54
19.543 +0.02 0.083 +0.38
19.154 +0.91 0.088 +1.31
19.487 +0.06 0.047 +0.04
19.474 +0.07 0.036 0.00
Relaxed:
P1; a 8.238, b 12.073, c 12.909, α 107.5, β 99.8, γ 100.6
Al 0.287 0.062 0.520
Al 0.774 0.548 0.023
Ag 0.667 0.900 0.574
Ag 0.757 0.104 0.498
Ag 0.017 0.218 0.398
Ag 0.442 0.781 0.676
Ag 0.974 0.907 0.081
Ag 0.331 0.808 0.303
Ag 0.093 0.799 0.664
Ag 0.979 0.796 0.321
Ag 0.600 0.268 0.420
Ag 0.371 0.025 0.225
Ag 0.119 0.376 0.028
Ag 0.252 0.610 0.003
Ag 0.551 0.700 0.854
Ag 0.006 0.251 0.164
Ag 0.480 0.425 0.594
Ag 0.962 0.496 0.227
Ag 0.488 0.283 0.205
Ag 0.449 0.326 0.834
Ag 0.957 0.713 0.885
Ag 0.842 0.321 0.806
B 0.818 0.010 0.866
B 0.044 0.077 0.718
B 0.042 0.501 0.507
B 0.651 0.996 0.210
B 0.721 0.593 0.453
B 0.330 0.521 0.384
B 0.537 0.569 0.220
B 0.539 0.986 0.988
B 0.164 0.501 0.731
B 0.216 0.085 0.945
Se 0.341 0.878 0.523
Se 0.779 0.829 0.783
Se 0.135 0.023 0.332
Se 0.733 0.175 0.248
Se 0.542 0.221 0.602
Se 0.858 0.767 0.486
Se 0.804 0.357 0.027
Se 0.276 0.336 0.331
Se 0.683 0.512 0.828
Se 0.218 0.679 0.790
Se 0.033 0.709 0.108
Se 0.351 0.263 0.000
S 0.328 0.986 0.013
S 0.643 0.900 0.065
S 0.065 0.116 0.596
S 0.630 0.929 0.314
S 0.206 0.024 0.788
S 0.612 0.050 0.894
S 0.847 0.092 0.759
S 0.518 0.593 0.510
S 0.834 0.504 0.530
S 0.149 0.417 0.583
S 0.559 0.610 0.100
S 0.166 0.420 0.825
S 0.683 0.507 0.294
S 0.136 0.575 0.423
S 0.344 0.584 0.264
S 0.005 0.070 0.995
Al has 4 Se/S at 2.31–2.43 Å; Ag has 3 to 5 Se/S at 2.49–3.17 Å (uncounted ones from 3.04); B has 3 or 4 Se/S at 1.76–2.07 Å.
By those neighbours, no two Al share an anion; the Ag polyhedra share corners and edges with one another and form a three-dimensional network; the B polyhedra share corners with one another and form chains. All the bonds between cations and anions together form a three-dimensional network.

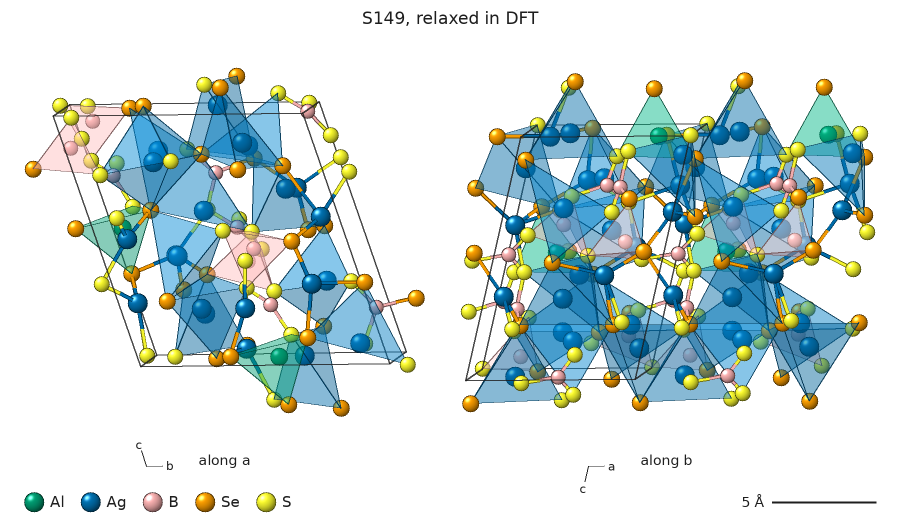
S149, relaxed in DFT, seen along a (left) and along b (right), with its conventional cell outlined. Polyhedra are drawn round Al, Ag and B where four to nine neighbours enclose it.

Volume 19.47 Å³/atom. Energy +5.8 meV/atom above DFT's lowest, where the learned potential had +5.2 above its own lowest of these.
On the final k-mesh, 3×2×2, the largest force is 0.043 eV/Å.
The gap is 1.19 eV, and the smallest direct one 1.27 eV.
The valence top lies at k = (0.000, 0.500, 0.500) in the calculated cell's axes, and is, by the weights at the k-mesh's own edge, 49% Se p, 37% Ag d and 8% S p. Its inverse masses along x, y and z are 0.50, 0.81 and 0.37 per electron mass.
The conduction bottom lies at k = (0.000, 0.000, 0.000) in the calculated cell's axes, and is, by the weights at the k-mesh's own edge, 29% Ag s, 26% Se s, 15% Ag d, 10% Se p and 9% S s. Its inverse masses along x, y and z are 3.12, 3.37 and 4.33 per electron mass.
The relaxation and the bands in r²SCAN+rVV10 took 17807 s on 16 CPU cores (AMD EPYC).
In our DFT code, on that code's own k-mesh, r²SCAN without rVV10 gives a gap of 1.22 eV and the hybrid with 13.8% exact exchange 2.02 eV. That share is 1/ε∞, with ε∞ = 7.26 from r²SCAN's linear response for F1-1, since this one's own ε∞ wasn't calculated. Adding the shift gives 1.98 eV.
The density of states per eV and atom, smeared by 0.1 eV, against the energy in eV from the valence top. An orbital's share counts only what lies in the atoms' spheres. Energies with no states are left out. Columns: total, S p, Se p, Ag d.
-8.0: 0.06 0.01 0.00 0.00
-7.8: 0.24 0.03 0.01 0.01
-7.6: 0.04 0.00 0.00 0.00
-7.4: 0.05 0.01 0.00 0.00
-7.2: 0.08 0.01 0.00 0.00
-7.0: 0.19 0.02 0.01 0.01
-6.8: 0.23 0.03 0.01 0.01
-6.6: 0.32 0.04 0.01 0.02
-6.4: 0.32 0.04 0.01 0.02
-6.2: 0.23 0.03 0.02 0.02
-6.0: 0.33 0.03 0.03 0.04
-5.8: 0.40 0.04 0.04 0.06
-5.6: 0.54 0.05 0.05 0.09
-5.4: 0.60 0.05 0.06 0.13
-5.2: 0.70 0.05 0.07 0.19
-5.0: 0.76 0.05 0.08 0.26
-4.8: 1.01 0.05 0.10 0.42
-4.6: 1.23 0.06 0.10 0.58
-4.4: 1.36 0.06 0.09 0.70
-4.2: 1.49 0.06 0.08 0.86
-4.0: 1.61 0.05 0.07 1.00
-3.8: 1.70 0.05 0.06 1.12
-3.6: 1.77 0.04 0.05 1.24
-3.4: 1.95 0.04 0.04 1.43
-3.2: 2.04 0.04 0.04 1.53
-3.0: 1.70 0.04 0.04 1.23
-2.8: 1.11 0.05 0.04 0.70
-2.6: 0.89 0.05 0.05 0.46
-2.4: 0.78 0.06 0.06 0.34
-2.2: 0.66 0.05 0.06 0.26
-2.0: 0.57 0.05 0.07 0.20
-1.8: 0.61 0.05 0.08 0.18
-1.6: 0.62 0.06 0.09 0.17
-1.4: 0.59 0.05 0.09 0.16
-1.2: 0.63 0.06 0.11 0.17
-1.0: 0.60 0.05 0.12 0.16
-0.8: 0.52 0.04 0.11 0.13
-0.6: 0.48 0.03 0.12 0.12
-0.4: 0.43 0.03 0.11 0.11
-0.2: 0.39 0.02 0.11 0.10
0.0: 0.16 0.01 0.05 0.04
0.2: 0.01 0.00 0.00 0.00
1.2: 0.01 0.00 0.00 0.00
1.6: 0.07 0.00 0.00 0.00
1.8: 0.23 0.01 0.01 0.01
2.0: 0.20 0.01 0.01 0.01
2.2: 0.25 0.01 0.01 0.01
2.4: 0.29 0.01 0.02 0.01
2.6: 0.31 0.01 0.02 0.01
2.8: 0.32 0.01 0.02 0.01
3.0: 0.38 0.01 0.02 0.02
3.2: 0.38 0.01 0.03 0.02
3.4: 0.36 0.01 0.03 0.02
3.6: 0.42 0.01 0.03 0.02
3.8: 0.40 0.01 0.03 0.02
4.0: 0.36 0.01 0.02 0.01
4.2: 0.41 0.01 0.03 0.01
4.4: 0.46 0.02 0.03 0.01
4.6: 0.46 0.02 0.03 0.01
4.8: 0.47 0.02 0.03 0.01
5.0: 0.49 0.02 0.03 0.02
5.2: 0.51 0.02 0.03 0.02
5.4: 0.52 0.02 0.03 0.02
5.6: 0.47 0.02 0.03 0.01
5.8: 0.54 0.02 0.03 0.02
6.0: 0.49 0.02 0.03 0.01
6.2: 0.53 0.02 0.03 0.02
6.4: 0.48 0.02 0.03 0.01
6.6: 0.48 0.02 0.03 0.01

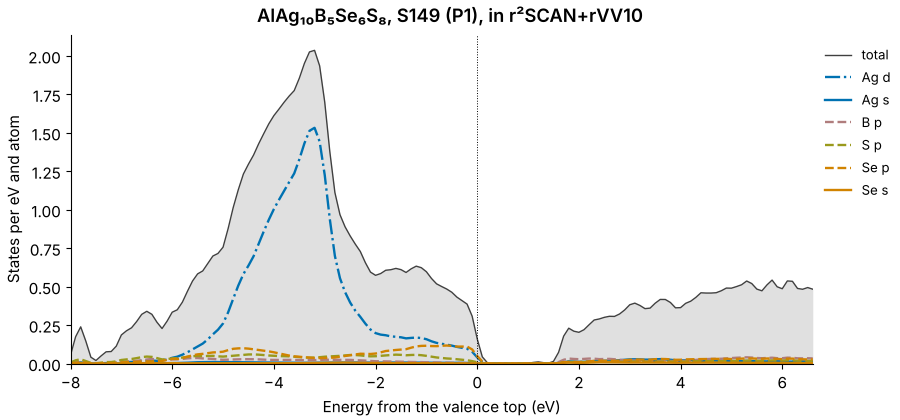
Density of states of S149, smeared by 0.1 eV. The gap on the k-mesh is 1.19 eV. The valence top has most weight on Se p, and the conduction bottom on Ag s. No bands along a path were calculated for this cell of 60 atoms.

S150, an ordered state, has 60 atoms in the cell that was calculated.
Relaxed:
P1; a 8.226, b 12.362, c 12.685, α 107.7, β 100.0, γ 100.9
Al 0.271 0.060 0.517
Al 0.816 0.566 0.047
Ag 0.625 0.891 0.563
Ag 0.756 0.113 0.501
Ag 0.008 0.236 0.402
Ag 0.398 0.758 0.662
Ag 0.959 0.897 0.088
Ag 0.315 0.791 0.303
Ag 0.044 0.775 0.688
Ag 0.981 0.813 0.312
Ag 0.525 0.244 0.400
Ag 0.349 0.009 0.224
Ag 0.217 0.411 0.095
Ag 0.328 0.606 0.017
Ag 0.572 0.678 0.848
Ag 0.990 0.230 0.156
Ag 0.492 0.417 0.600
Ag 0.626 0.241 0.974
Ag 0.485 0.303 0.185
Ag 0.428 0.323 0.806
Ag 0.943 0.717 0.880
Ag 0.882 0.313 0.854
B 0.803 0.996 0.854
B 0.029 0.066 0.711
B 0.056 0.519 0.517
B 0.638 0.002 0.215
B 0.719 0.586 0.457
B 0.326 0.517 0.383
B 0.608 0.612 0.271
B 0.524 0.975 0.985
B 0.176 0.505 0.744
B 0.193 0.064 0.933
Se 0.295 0.873 0.518
Se 0.756 0.820 0.762
Se 0.113 0.036 0.331
Se 0.714 0.176 0.251
Se 0.532 0.213 0.605
Se 0.767 0.748 0.429
Se 0.894 0.402 0.080
Se 0.267 0.334 0.323
Se 0.706 0.503 0.846
Se 0.246 0.679 0.811
Se 0.080 0.717 0.098
Se 0.315 0.239 0.970
S 0.315 0.980 0.011
S 0.635 0.903 0.070
S 0.064 0.127 0.603
S 0.605 0.938 0.320
S 0.176 0.997 0.773
S 0.587 0.023 0.876
S 0.835 0.085 0.754
S 0.514 0.577 0.515
S 0.871 0.553 0.567
S 0.152 0.429 0.590
S 0.628 0.646 0.137
S 0.176 0.424 0.837
S 0.702 0.495 0.304
S 0.125 0.565 0.410
S 0.372 0.586 0.270
S 0.987 0.053 0.988
Al has 4 Se/S at 2.28–2.42 Å; Ag has 3 or 4 Se/S at 2.51–3.13 Å (uncounted ones from 3.18); B has 3 or 4 Se/S at 1.76–2.18 Å.
By those neighbours, no two Al share an anion; the Ag polyhedra share corners and edges with one another and form a three-dimensional network; the B polyhedra share corners and edges with one another and form chains. All the bonds between cations and anions together form a three-dimensional network.
Volume 19.48 Å³/atom. Energy +8.2 meV/atom above DFT's lowest, where the learned potential had +5.2 above its own lowest of these.
On the final k-mesh, 3×2×2, the largest force is 0.076 eV/Å.
The gap is 1.12 eV, and the smallest direct one 1.23 eV.
The valence top lies at k = (0.000, 0.500, 0.500) in the calculated cell's axes, and is, by the weights at the k-mesh's own edge, 44% Se p, 42% Ag d and 10% S p. Its inverse masses along x, y and z are 1.32, 0.80 and 0.27 per electron mass.
The conduction bottom lies at k = (0.000, 0.000, 0.000) in the calculated cell's axes, and is, by the weights at the k-mesh's own edge, 28% Ag s, 25% Se s, 15% Ag d, 10% S s and 9% Se p. Its inverse masses along x, y and z are 2.92, 3.12 and 4.21 per electron mass.
The relaxation and the bands in r²SCAN+rVV10 took 9641 s on 16 CPU cores (Intel(R) Xeon(R) Processor).
In our DFT code, on that code's own k-mesh, r²SCAN without rVV10 gives a gap of 1.16 eV and the hybrid with 13.8% exact exchange 1.96 eV. That share is 1/ε∞, with ε∞ = 7.26 from r²SCAN's linear response for F1-1, since this one's own ε∞ wasn't calculated. Adding the shift gives 1.92 eV.

S232, an ordered state, has 30 atoms in the cell that was calculated.
Relaxed:
P1; a 7.263, b 8.182, c 10.963, α 68.7, β 86.8, γ 76.8
Al 0.627 0.219 0.505
Ag 0.500 0.797 0.290
Ag 0.653 0.635 0.582
Ag 0.424 0.681 0.052
Ag 0.501 0.231 0.067
Ag 0.886 0.076 0.814
Ag 0.145 0.485 0.459
Ag 0.234 0.382 0.228
Ag 0.149 0.097 0.465
Ag 0.617 0.829 0.802
Ag 0.267 0.353 0.743
B 0.889 0.799 0.108
B 0.817 0.961 0.319
B 0.003 0.533 0.962
B 0.252 0.640 0.750
B 0.055 0.111 0.105
Se 0.478 0.473 0.323
Se 0.640 0.940 0.001
Se 0.385 0.110 0.645
Se 0.489 0.530 0.861
Se 0.862 0.317 0.586
Se 0.275 0.711 0.562
S 0.047 0.318 0.941
S 0.021 0.722 0.812
S 0.763 0.945 0.485
S 0.253 0.076 0.229
S 0.821 0.171 0.188
S 0.925 0.556 0.114
S 0.867 0.748 0.295
S 0.093 0.914 0.041
Al has 4 Se/S at 2.32–2.39 Å; Ag has 3 to 5 Se/S at 2.46–3.17 Å (uncounted ones from 3.15); B has 3 or 4 Se/S at 1.79–2.07 Å.
By those neighbours, no two Al share an anion; the Ag polyhedra share corners and edges with one another and form a three-dimensional network; the B polyhedra share corners with one another and form chains. All the bonds between cations and anions together form a three-dimensional network.
Volume 19.68 Å³/atom. Energy +7.5 meV/atom above DFT's lowest, where the learned potential had +6.3 above its own lowest of these.
On the final k-mesh, 4×3×3, the largest force is 0.039 eV/Å.
The gap is 1.27 eV, and direct to within 0.005 eV.
The valence top lies at Γ, and is, by the weights at the k-mesh's own edge, 43% Se p, 42% Ag d and 10% S p. Its inverse masses along x, y and z are 1.29, 0.82 and 0.54 per electron mass.
The conduction bottom lies at Γ, and is, by the weights at the k-mesh's own edge, 28% Ag s, 24% Se s, 12% Ag d, 11% S s and 10% Se p. Its inverse masses along x, y and z are 3.60, 2.86 and 3.62 per electron mass.
The relaxation and the bands in r²SCAN+rVV10 took 3658 s on 16 CPU cores (AMD EPYC).
In our DFT code, on that code's own k-mesh, r²SCAN without rVV10 gives a gap of 1.31 eV and the hybrid with 13.8% exact exchange 2.12 eV. That share is 1/ε∞, with ε∞ = 7.26 from r²SCAN's linear response for F1-1, since this one's own ε∞ wasn't calculated. Adding the shift gives 2.08 eV.

S49, an ordered state, has 60 atoms in the cell that was calculated.
Its relaxation, from the learned potential's structure, with the volume in Å³/atom, the pressure in GPa, the largest force in eV/Å and the energy in meV/atom above the last step's:
19.614 +0.69 0.203 +1.64
19.954 -0.02 0.203 +1.66
19.816 -0.07 0.072 +0.11
19.820 -0.04 0.080 +0.07
19.843 0.00 0.039 0.00
Relaxed:
P1; a 9.721, b 11.020, c 12.081, α 70.4, β 82.2, γ 78.2
Al 0.414 0.537 0.820
Al 0.654 0.216 0.272
Ag 0.005 0.567 0.239
Ag 0.205 0.344 0.704
Ag 0.181 0.618 0.568
Ag 0.871 0.873 0.365
Ag 0.920 0.121 0.390
Ag 0.579 0.836 0.514
Ag 0.803 0.289 0.530
Ag 0.093 0.087 0.580
Ag 0.862 0.503 0.586
Ag 0.287 0.841 0.614
Ag 0.047 0.776 0.812
Ag 0.651 0.603 0.064
Ag 0.472 0.850 0.882
Ag 0.277 0.098 0.882
Ag 0.041 0.825 0.064
Ag 0.096 0.450 0.026
Ag 0.462 0.152 0.015
Ag 0.291 0.529 0.131
Ag 0.764 0.777 0.185
Ag 0.569 0.504 0.429
B 0.948 0.152 0.079
B 0.237 0.365 0.439
B 0.210 0.007 0.225
B 0.895 0.783 0.662
B 0.880 0.140 0.842
B 0.468 0.151 0.573
B 0.736 0.357 0.928
B 0.724 0.002 0.717
B 0.395 0.788 0.169
B 0.365 0.151 0.334
Se 0.775 0.360 0.308
Se 0.784 0.057 0.180
Se 0.739 0.678 0.414
Se 0.016 0.888 0.529
Se 0.910 0.652 0.038
Se 0.973 0.261 0.690
Se 0.289 0.355 0.892
Se 0.342 0.027 0.689
Se 0.287 0.698 0.908
Se 0.527 0.902 0.065
Se 0.438 0.617 0.611
Se 0.439 0.281 0.176
S 0.855 0.982 0.817
S 0.707 0.850 0.695
S 0.126 0.519 0.415
S 0.963 0.614 0.719
S 0.195 0.243 0.384
S 0.089 0.156 0.175
S 0.386 0.334 0.527
S 0.524 0.092 0.438
S 0.342 0.989 0.324
S 0.208 0.849 0.205
S 0.624 0.514 0.899
S 0.455 0.617 0.220
S 0.700 0.230 0.879
S 0.615 0.158 0.660
S 0.879 0.334 0.016
S 0.019 0.073 0.960
Al has 4 Se/S at 2.30–2.43 Å; Ag has 2 to 5 Se/S at 2.41–3.12 Å (uncounted ones from 2.99); B has 3 or 4 Se/S at 1.77–2.10 Å.
By those neighbours, no two Al share an anion; the Ag polyhedra share corners and edges with one another and form a three-dimensional network; the B polyhedra share corners with one another and form chains. All the bonds between cations and anions together form a three-dimensional network.

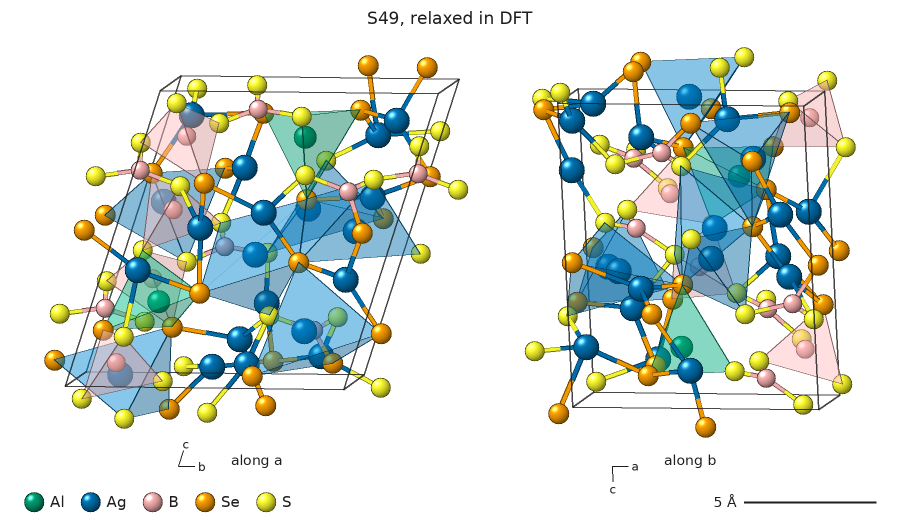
S49, relaxed in DFT, seen along a (left) and along b (right), with its conventional cell outlined. Polyhedra are drawn round Al, Ag and B where four to nine neighbours enclose it.

Volume 19.84 Å³/atom. Energy +3.0 meV/atom above DFT's lowest, where the learned potential had +2.8 above its own lowest of these.
On the final k-mesh, 3×3×2, the largest force is 0.073 eV/Å.
The gap is 1.25 eV, and the smallest direct one 1.38 eV.
The valence top lies at k = (0.000, 0.333, 0.500) in the calculated cell's axes, and is, by the weights at the k-mesh's own edge, 49% Se p, 38% Ag d and 6% S p. Its inverse masses along x, y and z are 0.39, 0.48 and 0.58 per electron mass.
The conduction bottom lies at k = (0.000, 0.000, 0.000) in the calculated cell's axes, and is, by the weights at the k-mesh's own edge, 24% Ag s, 23% Se s, 20% Ag d, 12% Se p and 8% S s. Its inverse masses along x, y and z are 2.98, 3.60 and 2.66 per electron mass.
The relaxation and the bands in r²SCAN+rVV10 took 9760 s on 16 CPU cores (AMD EPYC).
In our DFT code, on that code's own k-mesh, r²SCAN without rVV10 gives a gap of 1.28 eV and the hybrid with 13.8% exact exchange 2.06 eV. That share is 1/ε∞, with ε∞ = 7.26 from r²SCAN's linear response for F1-1, since this one's own ε∞ wasn't calculated. Adding the shift gives 2.03 eV.
The density of states per eV and atom, smeared by 0.1 eV, against the energy in eV from the valence top. An orbital's share counts only what lies in the atoms' spheres. Energies with no states are left out. Columns: total, S p, Se p, Ag d.
-8.0: 0.03 0.00 0.00 0.00
-7.8: 0.18 0.02 0.01 0.00
-7.6: 0.11 0.01 0.00 0.00
-7.4: 0.04 0.00 0.00 0.00
-7.2: 0.20 0.02 0.01 0.01
-7.0: 0.16 0.02 0.01 0.01
-6.8: 0.20 0.03 0.01 0.01
-6.6: 0.34 0.04 0.02 0.02
-6.4: 0.22 0.03 0.01 0.01
-6.2: 0.26 0.03 0.02 0.02
-6.0: 0.36 0.04 0.03 0.04
-5.8: 0.36 0.03 0.04 0.05
-5.6: 0.54 0.04 0.06 0.10
-5.4: 0.60 0.04 0.06 0.15
-5.2: 0.76 0.05 0.08 0.22
-5.0: 0.86 0.05 0.09 0.29
-4.8: 1.08 0.06 0.10 0.46
-4.6: 1.35 0.06 0.11 0.67
-4.4: 1.45 0.06 0.09 0.79
-4.2: 1.44 0.05 0.07 0.85
-4.0: 1.52 0.05 0.06 0.94
-3.8: 1.62 0.05 0.06 1.06
-3.6: 1.80 0.04 0.05 1.26
-3.4: 1.97 0.04 0.04 1.44
-3.2: 2.06 0.04 0.04 1.54
-3.0: 1.66 0.04 0.04 1.19
-2.8: 1.10 0.05 0.05 0.66
-2.6: 0.80 0.05 0.05 0.39
-2.4: 0.68 0.05 0.06 0.29
-2.2: 0.68 0.05 0.07 0.25
-2.0: 0.63 0.05 0.07 0.20
-1.8: 0.62 0.06 0.08 0.18
-1.6: 0.56 0.05 0.08 0.16
-1.4: 0.68 0.06 0.11 0.18
-1.2: 0.64 0.06 0.11 0.17
-1.0: 0.61 0.05 0.12 0.16
-0.8: 0.49 0.04 0.10 0.13
-0.6: 0.45 0.03 0.10 0.12
-0.4: 0.40 0.03 0.10 0.11
-0.2: 0.35 0.02 0.10 0.10
0.0: 0.15 0.01 0.05 0.04
0.2: 0.01 0.00 0.00 0.00
1.2: 0.01 0.00 0.00 0.00
1.4: 0.01 0.00 0.00 0.00
1.6: 0.10 0.00 0.01 0.01
1.8: 0.23 0.01 0.01 0.01
2.0: 0.22 0.01 0.01 0.01
2.2: 0.24 0.01 0.02 0.01
2.4: 0.32 0.01 0.02 0.02
2.6: 0.33 0.01 0.02 0.02
2.8: 0.28 0.01 0.02 0.01
3.0: 0.30 0.01 0.02 0.01
3.2: 0.40 0.01 0.03 0.02
3.4: 0.40 0.01 0.03 0.02
3.6: 0.36 0.01 0.03 0.01
3.8: 0.39 0.01 0.03 0.02
4.0: 0.42 0.01 0.03 0.02
4.2: 0.45 0.01 0.03 0.02
4.4: 0.46 0.02 0.03 0.02
4.6: 0.48 0.02 0.03 0.01
4.8: 0.50 0.02 0.03 0.01
5.0: 0.51 0.02 0.03 0.01
5.2: 0.50 0.02 0.03 0.01
5.4: 0.52 0.02 0.03 0.01
5.6: 0.48 0.02 0.03 0.01
5.8: 0.47 0.02 0.03 0.01
6.0: 0.52 0.02 0.03 0.01
6.2: 0.52 0.02 0.03 0.02
6.4: 0.49 0.02 0.03 0.01

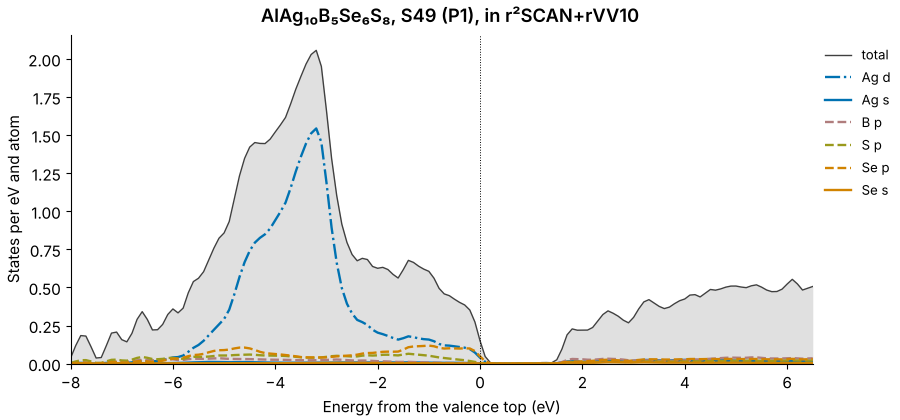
Density of states of S49, smeared by 0.1 eV. The gap on the k-mesh is 1.25 eV. The valence top has most weight on Se p, and the conduction bottom on Ag s. No bands along a path were calculated for this cell of 60 atoms.

S61, an ordered state, has 60 atoms in the cell that was calculated.
Its relaxation, from the learned potential's structure, with the volume in Å³/atom, the pressure in GPa, the largest force in eV/Å and the energy in meV/atom above the last step's:
19.462 +0.65 0.172 +3.02
19.853 -0.20 0.172 +3.32
19.589 +0.03 0.054 +1.84
19.628 -0.04 0.057 +1.73
19.611 +0.03 0.015 +1.67
19.611 +0.06 0.109 +0.33
20.005 -0.77 0.113 +1.39
19.631 -0.01 0.033 0.00
Relaxed:
P1; a 8.234, b 12.371, c 12.653, α 107.2, β 98.2, γ 101.5
Al 0.314 0.053 0.532
Al 0.810 0.560 0.036
Ag 0.668 0.889 0.571
Ag 0.769 0.112 0.504
Ag 0.039 0.161 0.354
Ag 0.455 0.749 0.673
Ag 0.921 0.846 0.020
Ag 0.357 0.812 0.315
Ag 0.112 0.780 0.664
Ag 0.941 0.903 0.272
Ag 0.533 0.234 0.405
Ag 0.017 0.713 0.329
Ag 0.213 0.414 0.100
Ag 0.280 0.614 0.014
Ag 0.564 0.693 0.882
Ag 0.993 0.238 0.159
Ag 0.454 0.393 0.591
Ag 0.625 0.235 0.966
Ag 0.518 0.291 0.190
Ag 0.422 0.322 0.814
Ag 0.898 0.619 0.748
Ag 0.854 0.305 0.828
B 0.811 0.997 0.864
B 0.044 0.060 0.715
B 0.036 0.486 0.509
B 0.667 0.993 0.223
B 0.718 0.579 0.459
B 0.327 0.508 0.386
B 0.558 0.566 0.230
B 0.515 0.977 0.993
B 0.167 0.495 0.739
B 0.199 0.068 0.944
Se 0.342 0.866 0.535
Se 0.778 0.817 0.795
Se 0.256 0.030 0.336
Se 0.734 0.167 0.265
Se 0.560 0.216 0.624
Se 0.858 0.750 0.497
Se 0.890 0.395 0.063
Se 0.284 0.328 0.319
Se 0.688 0.508 0.841
Se 0.236 0.670 0.799
Se 0.057 0.720 0.120
Se 0.325 0.246 0.984
S 0.316 0.990 0.028
S 0.618 0.898 0.074
S 0.078 0.103 0.594
S 0.667 0.923 0.329
S 0.193 0.002 0.786
S 0.593 0.021 0.883
S 0.845 0.075 0.754
S 0.509 0.569 0.515
S 0.826 0.488 0.535
S 0.135 0.404 0.589
S 0.584 0.610 0.109
S 0.166 0.421 0.840
S 0.705 0.505 0.299
S 0.118 0.544 0.410
S 0.365 0.588 0.277
S 0.989 0.057 0.997
Al has 4 Se/S at 2.30–2.42 Å; Ag has 3 to 5 Se/S at 2.48–3.06 Å (uncounted ones from 3.15); B has 3 or 4 Se/S at 1.77–2.10 Å.
By those neighbours, no two Al share an anion; the Ag polyhedra share corners and edges with one another and form a three-dimensional network; the B polyhedra share corners with one another and form chains. All the bonds between cations and anions together form a three-dimensional network.

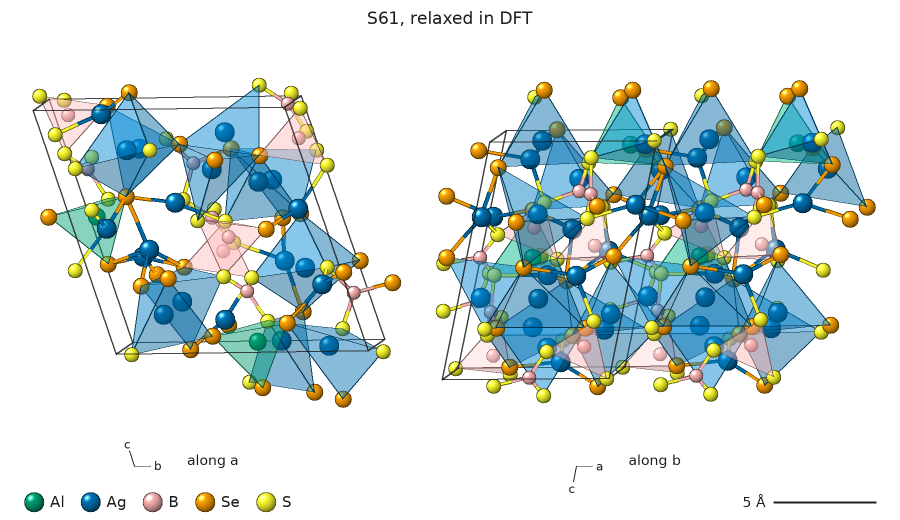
S61, relaxed in DFT, seen along a (left) and along b (right), with its conventional cell outlined. Polyhedra are drawn round Al, Ag and B where four to nine neighbours enclose it.

Volume 19.63 Å³/atom. Energy +4.5 meV/atom above DFT's lowest, where the learned potential had +3.2 above its own lowest of these.
On the final k-mesh, 3×2×2, the largest force is 0.034 eV/Å.
The gap is 1.13 eV, and the smallest direct one 1.19 eV.
The valence top lies at k = (0.000, 0.500, 0.500) in the calculated cell's axes, and is, by the weights at the k-mesh's own edge, 47% Se p, 41% Ag d and 5% S p. Its inverse masses along x, y and z are 0.37, 0.89 and 0.12 per electron mass.
The conduction bottom lies at k = (0.000, 0.000, 0.000) in the calculated cell's axes, and is, by the weights at the k-mesh's own edge, 30% Ag s, 28% Se s, 14% Ag d, 10% S s and 8% Se p. Its inverse masses along x, y and z are 3.48, 3.75 and 4.22 per electron mass.
The relaxation and the bands in r²SCAN+rVV10 took 16662 s on 16 CPU cores (AMD EPYC).
In our DFT code, on that code's own k-mesh, r²SCAN without rVV10 gives a gap of 1.17 eV and the hybrid with 13.8% exact exchange 1.97 eV. That share is 1/ε∞, with ε∞ = 7.26 from r²SCAN's linear response for F1-1, since this one's own ε∞ wasn't calculated. Adding the shift gives 1.94 eV.
The density of states per eV and atom, smeared by 0.1 eV, against the energy in eV from the valence top. An orbital's share counts only what lies in the atoms' spheres. Energies with no states are left out. Columns: total, S p, Se p, Ag d.
-8.0: 0.04 0.00 0.00 0.00
-7.8: 0.20 0.03 0.01 0.00
-7.6: 0.09 0.01 0.00 0.00
-7.4: 0.02 0.00 0.00 0.00
-7.2: 0.10 0.01 0.00 0.00
-7.0: 0.17 0.02 0.01 0.01
-6.8: 0.27 0.03 0.02 0.01
-6.6: 0.30 0.04 0.02 0.02
-6.4: 0.32 0.04 0.02 0.02
-6.2: 0.25 0.03 0.02 0.02
-6.0: 0.33 0.03 0.03 0.04
-5.8: 0.37 0.03 0.04 0.05
-5.6: 0.49 0.04 0.05 0.08
-5.4: 0.66 0.06 0.07 0.14
-5.2: 0.76 0.06 0.08 0.21
-5.0: 0.82 0.05 0.09 0.27
-4.8: 1.00 0.05 0.10 0.40
-4.6: 1.27 0.06 0.11 0.60
-4.4: 1.44 0.06 0.10 0.76
-4.2: 1.44 0.05 0.08 0.83
-4.0: 1.56 0.05 0.06 0.98
-3.8: 1.66 0.05 0.05 1.11
-3.6: 1.79 0.04 0.04 1.26
-3.4: 2.05 0.04 0.04 1.53
-3.2: 2.03 0.04 0.03 1.54
-3.0: 1.62 0.04 0.03 1.17
-2.8: 1.09 0.05 0.04 0.67
-2.6: 0.88 0.05 0.05 0.45
-2.4: 0.77 0.05 0.06 0.33
-2.2: 0.69 0.06 0.07 0.26
-2.0: 0.61 0.05 0.08 0.20
-1.8: 0.61 0.05 0.08 0.18
-1.6: 0.62 0.06 0.09 0.17
-1.4: 0.64 0.06 0.10 0.17
-1.2: 0.57 0.05 0.10 0.15
-1.0: 0.52 0.04 0.10 0.14
-0.8: 0.55 0.04 0.12 0.15
-0.6: 0.49 0.03 0.12 0.13
-0.4: 0.39 0.02 0.10 0.10
-0.2: 0.39 0.02 0.11 0.10
0.0: 0.14 0.01 0.04 0.04
0.2: 0.01 0.00 0.00 0.00
1.2: 0.01 0.00 0.00 0.00
1.6: 0.07 0.00 0.00 0.00
1.8: 0.18 0.01 0.01 0.01
2.0: 0.21 0.01 0.01 0.01
2.2: 0.28 0.01 0.01 0.01
2.4: 0.33 0.01 0.02 0.01
2.6: 0.34 0.01 0.02 0.01
2.8: 0.32 0.01 0.02 0.01
3.0: 0.35 0.01 0.02 0.02
3.2: 0.39 0.01 0.03 0.02
3.4: 0.37 0.01 0.03 0.02
3.6: 0.38 0.01 0.03 0.01
3.8: 0.43 0.01 0.03 0.02
4.0: 0.38 0.01 0.03 0.01
4.2: 0.41 0.01 0.03 0.01
4.4: 0.44 0.02 0.03 0.01
4.6: 0.49 0.02 0.03 0.02
4.8: 0.47 0.02 0.03 0.01
5.0: 0.51 0.02 0.03 0.02
5.2: 0.49 0.02 0.03 0.01
5.4: 0.49 0.02 0.03 0.01
5.6: 0.51 0.02 0.03 0.01
5.8: 0.55 0.02 0.03 0.02
6.0: 0.50 0.02 0.03 0.01
6.2: 0.49 0.02 0.03 0.01
6.4: 0.50 0.02 0.03 0.01
6.6: 0.45 0.02 0.02 0.01

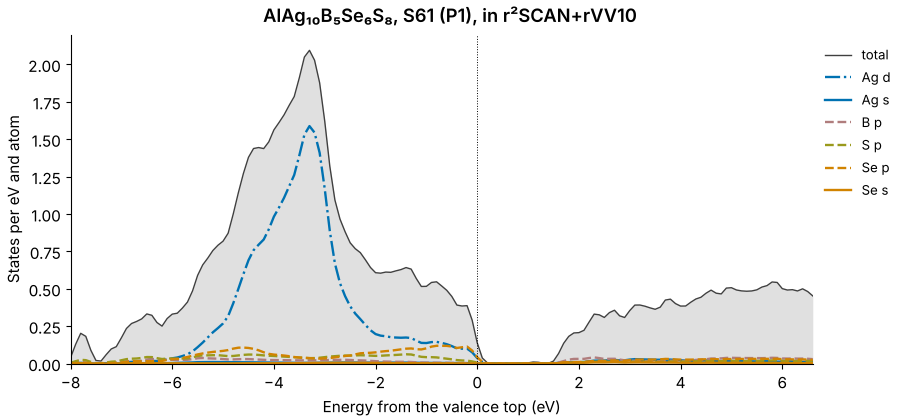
Density of states of S61, smeared by 0.1 eV. The gap on the k-mesh is 1.13 eV. The valence top has most weight on Se p, and the conduction bottom on Ag s. No bands along a path were calculated for this cell of 60 atoms.
